# The melt: density, structure, diffusion and viscosity: Er3Bi8Sb, polymorph F1

Er3Bi8Sb is treated as an alloy, with no charges.

Classical molecular dynamics of the melt in a learned interatomic potential, with diffusion from mean squared displacements and viscosity from the Green–Kubo relation. A melt has no memory of a polymorph, so this holds for the composition. The box holds 384 atoms for 82 ps, so the melt cannot part into two liquids or lose a gas as a real one might, and diffusion in so small a box is somewhat too slow. The nuclei are classical, and the potential has no explicit electrons.

A box of 384 atoms was melted at 1672 K and drawn out into a cube. Copies were run at 1.05, 1.2 and 1.35 times 1090 K, from which a slab of polymorph F1 showed signs of melting beside its melt in the runs on the crystal. The melting point may lie well below that. Each settled for 12 ps and was measured for 20 ps at zero pressure, and then ran for 50 ps at its mean volume with a weak thermostat. The time step was 3 fs.

A run is left out if it swelled to over 2.5 times the volume of the crystal at rest, as when something boils off, or if its volume drifted steadily by over 6% from the first three tenths of the measured stretch to the last three. So is any run hotter than one that swelled.

| T (K) | Volume over the crystal's | Drift (%) | Kept |
| --- | --- | --- | --- |
| 1140 | 1.10 ± 0.01 | 0.6 | yes |
| 1310 | 1.12 ± 0.01 | 0.5 | yes |
| 1470 | 1.14 ± 0.01 | -1.2 | yes |

## Density and heat capacity

The enthalpy is measured from the crystal at rest, whose volume is 30.13 Å³ per atom. Errors are from five blocks, and are doubled, since a melt's blocks are correlated. The density is 1.66054 × 191.282/V, where 191.282 is the mean atomic mass.

| T set (K) | T found (K) | Enthalpy (meV/atom) | V (Å³/atom) | Density (g/cm³) |
| --- | --- | --- | --- | --- |
| 1140 | 1141 | 462.0 ± 5.1 | 33.24 ± 0.10 | 9.556 ± 0.029 |
| 1310 | 1310 | 522.4 ± 5.4 | 33.71 ± 0.14 | 9.422 ± 0.039 |
| 1470 | 1455 | 569.4 ± 11.5 | 34.41 ± 0.22 | 9.232 ± 0.059 |

A melt that is still settling, or boiling, shows a drift. These are successive tenths of each measured stretch, as the enthalpy and V.

| Tenth | 1140 K | 1310 K | 1470 K |
| --- | --- | --- | --- |
| 1 | 462.2, 33.18 | 510.0, 33.63 | 582.8, 34.61 |
| 2 | 444.7, 32.92 | 517.3, 33.60 | 591.6, 34.87 |
| 3 | 449.2, 33.14 | 528.2, 33.85 | 575.6, 34.57 |
| 4 | 473.8, 33.44 | 531.2, 33.80 | 563.8, 34.57 |
| 5 | 456.8, 33.29 | 528.5, 33.58 | 562.4, 34.25 |
| 6 | 464.6, 33.33 | 514.5, 33.52 | 544.0, 34.13 |
| 7 | 463.8, 33.28 | 516.2, 33.57 | 557.9, 34.25 |
| 8 | 472.7, 33.35 | 525.8, 33.74 | 566.3, 34.10 |
| 9 | 464.8, 33.27 | 526.3, 33.90 | 580.2, 34.37 |
| 10 | 466.9, 33.22 | 526.2, 33.94 | 569.5, 34.35 |

A straight line's slope is Σ (T − T̄) y / Σ (T − T̄)², with the temperatures found, and its error is from the points' errors or their scatter, whichever is larger. With y = ln V the expansion is 5.39/49394 = 109 ± 22 × 10⁻⁶/K, and with y the enthalpy the heat capacity is 16924/49394 = 0.3426 meV/K per atom, or 3.98 ± 0.46 k.

## Structure

g(r) is the density of one element's atoms at a distance r from another's, over their mean density. It was gathered in steps of 0.05 Å, and is printed in steps of 0.1 Å from the first that isn't empty.

At 1140 K:

| r (Å) | Sb–Sb | Sb–Er | Sb–Bi | Er–Er | Er–Bi | Bi–Bi |
| --- | --- | --- | --- | --- | --- | --- |
| 2.55 | 0.02 | 0 | 0 | 0 | 0 | 0 |
| 2.65 | 0.16 | 0.14 | 0.02 | 0 | 0.01 | 0.01 |
| 2.75 | 0.37 | 1.00 | 0.17 | 0 | 0.14 | 0.06 |
| 2.85 | 0.63 | 3.25 | 0.48 | 0 | 0.63 | 0.29 |
| 2.95 | 0.86 | 6.22 | 0.84 | 0 | 1.77 | 0.76 |
| 3.05 | 1.38 | 7.32 | 1.27 | 0 | 2.95 | 1.35 |
| 3.15 | 1.21 | 6.44 | 1.37 | 0.03 | 3.68 | 1.76 |
| 3.25 | 1.12 | 4.96 | 1.43 | 0.07 | 3.59 | 1.97 |
| 3.35 | 0.97 | 3.38 | 1.38 | 0.19 | 3.10 | 1.99 |
| 3.45 | 1.16 | 2.09 | 1.25 | 0.35 | 2.44 | 1.87 |
| 3.55 | 1.37 | 1.49 | 1.26 | 0.62 | 1.84 | 1.73 |
| 3.65 | 1.25 | 1.05 | 1.25 | 0.81 | 1.42 | 1.58 |
| 3.75 | 1.15 | 0.69 | 1.21 | 0.98 | 1.12 | 1.43 |
| 3.85 | 1.38 | 0.53 | 1.19 | 1.16 | 0.93 | 1.32 |
| 3.95 | 1.64 | 0.42 | 1.15 | 1.39 | 0.75 | 1.25 |
| 4.05 | 1.39 | 0.30 | 1.19 | 1.44 | 0.66 | 1.14 |
| 4.15 | 1.60 | 0.30 | 1.15 | 1.50 | 0.58 | 1.10 |
| 4.25 | 1.51 | 0.27 | 1.14 | 1.54 | 0.52 | 1.02 |
| 4.35 | 1.43 | 0.31 | 1.09 | 1.40 | 0.51 | 0.99 |
| 4.45 | 1.30 | 0.27 | 1.06 | 1.40 | 0.48 | 0.95 |
| 4.55 | 1.06 | 0.30 | 1.02 | 1.26 | 0.49 | 0.90 |
| 4.65 | 1.19 | 0.34 | 0.94 | 1.18 | 0.52 | 0.86 |
| 4.75 | 1.04 | 0.35 | 0.92 | 1.05 | 0.53 | 0.84 |
| 4.85 | 0.99 | 0.42 | 0.89 | 0.99 | 0.57 | 0.82 |
| 4.95 | 0.78 | 0.45 | 0.88 | 0.99 | 0.63 | 0.79 |
| 5.05 | 0.77 | 0.57 | 0.81 | 0.94 | 0.68 | 0.78 |
| 5.15 | 0.70 | 0.61 | 0.83 | 1.01 | 0.75 | 0.77 |
| 5.25 | 0.70 | 0.65 | 0.84 | 1.00 | 0.78 | 0.77 |
| 5.35 | 0.67 | 0.74 | 0.85 | 1.00 | 0.85 | 0.79 |
| 5.45 | 0.85 | 0.77 | 0.87 | 1.06 | 0.89 | 0.81 |
| 5.55 | 0.75 | 0.90 | 0.92 | 1.19 | 0.97 | 0.85 |
| 5.65 | 0.81 | 0.88 | 0.99 | 1.23 | 0.98 | 0.88 |
| 5.75 | 1.07 | 0.95 | 1.08 | 1.37 | 1.04 | 0.92 |
| 5.85 | 1.13 | 0.96 | 1.13 | 1.53 | 1.07 | 1.00 |
| 5.95 | 1.16 | 1.02 | 1.17 | 1.59 | 1.09 | 1.07 |

At 1310 K:

| r (Å) | Sb–Sb | Sb–Er | Sb–Bi | Er–Er | Er–Bi | Bi–Bi |
| --- | --- | --- | --- | --- | --- | --- |
| 2.55 | 0.02 | 0.01 | 0 | 0 | 0 | 0 |
| 2.65 | 0.13 | 0.21 | 0.04 | 0 | 0.02 | 0.01 |
| 2.75 | 0.57 | 1.30 | 0.20 | 0 | 0.17 | 0.10 |
| 2.85 | 0.45 | 3.73 | 0.54 | 0 | 0.81 | 0.36 |
| 2.95 | 0.89 | 6.01 | 0.92 | 0 | 1.85 | 0.87 |
| 3.05 | 0.80 | 7.30 | 1.20 | 0.01 | 2.91 | 1.35 |
| 3.15 | 0.83 | 6.36 | 1.28 | 0.05 | 3.48 | 1.77 |
| 3.25 | 0.96 | 5.06 | 1.28 | 0.11 | 3.34 | 1.88 |
| 3.35 | 0.93 | 3.30 | 1.26 | 0.29 | 2.93 | 1.89 |
| 3.45 | 1.19 | 2.45 | 1.29 | 0.48 | 2.31 | 1.84 |
| 3.55 | 1.21 | 1.63 | 1.22 | 0.70 | 1.82 | 1.70 |
| 3.65 | 1.36 | 1.17 | 1.19 | 0.86 | 1.48 | 1.52 |
| 3.75 | 1.51 | 0.76 | 1.16 | 1.12 | 1.19 | 1.43 |
| 3.85 | 1.39 | 0.60 | 1.18 | 1.30 | 0.93 | 1.33 |
| 3.95 | 1.70 | 0.55 | 1.18 | 1.33 | 0.77 | 1.25 |
| 4.05 | 1.75 | 0.43 | 1.09 | 1.43 | 0.66 | 1.16 |
| 4.15 | 1.95 | 0.38 | 1.08 | 1.53 | 0.58 | 1.11 |
| 4.25 | 1.93 | 0.32 | 1.06 | 1.57 | 0.53 | 1.03 |
| 4.35 | 1.60 | 0.31 | 1.08 | 1.46 | 0.51 | 0.99 |
| 4.45 | 1.77 | 0.33 | 1.02 | 1.36 | 0.51 | 0.94 |
| 4.55 | 1.45 | 0.30 | 0.99 | 1.27 | 0.51 | 0.91 |
| 4.65 | 1.45 | 0.35 | 0.94 | 1.22 | 0.53 | 0.89 |
| 4.75 | 1.23 | 0.41 | 0.92 | 1.14 | 0.53 | 0.84 |
| 4.85 | 1.09 | 0.41 | 0.87 | 1.09 | 0.57 | 0.83 |
| 4.95 | 1.00 | 0.49 | 0.85 | 0.98 | 0.61 | 0.82 |
| 5.05 | 0.89 | 0.50 | 0.86 | 0.95 | 0.68 | 0.82 |
| 5.15 | 1.00 | 0.60 | 0.84 | 0.98 | 0.71 | 0.79 |
| 5.25 | 0.95 | 0.70 | 0.82 | 1.04 | 0.78 | 0.80 |
| 5.35 | 0.96 | 0.73 | 0.84 | 1.09 | 0.83 | 0.80 |
| 5.45 | 0.95 | 0.82 | 0.87 | 1.15 | 0.89 | 0.83 |
| 5.55 | 1.04 | 0.86 | 0.90 | 1.20 | 0.94 | 0.85 |
| 5.65 | 1.10 | 0.93 | 0.97 | 1.26 | 0.98 | 0.91 |
| 5.75 | 1.12 | 1.00 | 1.01 | 1.35 | 1.02 | 0.95 |
| 5.85 | 1.18 | 1.09 | 1.07 | 1.51 | 1.06 | 1.01 |
| 5.95 | 1.14 | 1.08 | 1.12 | 1.55 | 1.08 | 1.05 |

At 1470 K:

| r (Å) | Sb–Sb | Sb–Er | Sb–Bi | Er–Er | Er–Bi | Bi–Bi |
| --- | --- | --- | --- | --- | --- | --- |
| 2.55 | 0.02 | 0.05 | 0 | 0 | 0 | 0 |
| 2.65 | 0.18 | 0.23 | 0.06 | 0 | 0.03 | 0.02 |
| 2.75 | 0.34 | 1.45 | 0.24 | 0 | 0.26 | 0.13 |
| 2.85 | 0.95 | 3.71 | 0.59 | 0 | 0.91 | 0.45 |
| 2.95 | 0.85 | 5.61 | 0.93 | 0.01 | 1.97 | 0.95 |
| 3.05 | 1.16 | 6.68 | 1.21 | 0.03 | 2.89 | 1.39 |
| 3.15 | 1.31 | 5.91 | 1.33 | 0.06 | 3.29 | 1.73 |
| 3.25 | 1.28 | 4.56 | 1.35 | 0.19 | 3.17 | 1.85 |
| 3.35 | 1.26 | 3.37 | 1.32 | 0.36 | 2.79 | 1.85 |
| 3.45 | 1.48 | 2.31 | 1.25 | 0.53 | 2.27 | 1.72 |
| 3.55 | 0.96 | 1.77 | 1.21 | 0.74 | 1.82 | 1.60 |
| 3.65 | 1.28 | 1.13 | 1.14 | 0.89 | 1.46 | 1.45 |
| 3.75 | 1.31 | 0.87 | 1.17 | 1.08 | 1.16 | 1.39 |
| 3.85 | 1.33 | 0.74 | 1.15 | 1.28 | 0.99 | 1.29 |
| 3.95 | 1.23 | 0.55 | 1.17 | 1.40 | 0.81 | 1.21 |
| 4.05 | 1.64 | 0.47 | 1.11 | 1.40 | 0.71 | 1.15 |
| 4.15 | 1.47 | 0.41 | 1.07 | 1.43 | 0.66 | 1.07 |
| 4.25 | 1.52 | 0.39 | 1.09 | 1.44 | 0.57 | 1.01 |
| 4.35 | 1.72 | 0.38 | 1.02 | 1.44 | 0.57 | 0.99 |
| 4.45 | 1.26 | 0.35 | 1.04 | 1.28 | 0.55 | 0.97 |
| 4.55 | 1.55 | 0.38 | 0.99 | 1.25 | 0.54 | 0.93 |
| 4.65 | 1.22 | 0.38 | 0.93 | 1.14 | 0.56 | 0.90 |
| 4.75 | 1.17 | 0.45 | 0.94 | 1.15 | 0.57 | 0.88 |
| 4.85 | 1.34 | 0.46 | 0.89 | 1.09 | 0.61 | 0.86 |
| 4.95 | 1.03 | 0.56 | 0.88 | 1.03 | 0.64 | 0.85 |
| 5.05 | 1.01 | 0.54 | 0.88 | 0.98 | 0.68 | 0.84 |
| 5.15 | 0.95 | 0.62 | 0.86 | 0.98 | 0.72 | 0.84 |
| 5.25 | 0.95 | 0.70 | 0.84 | 1.03 | 0.78 | 0.81 |
| 5.35 | 0.94 | 0.75 | 0.88 | 1.06 | 0.82 | 0.84 |
| 5.45 | 0.97 | 0.84 | 0.90 | 1.15 | 0.89 | 0.86 |
| 5.55 | 0.94 | 0.85 | 0.91 | 1.21 | 0.92 | 0.88 |
| 5.65 | 0.95 | 0.97 | 0.95 | 1.27 | 0.97 | 0.92 |
| 5.75 | 1.04 | 0.95 | 1.03 | 1.41 | 1.01 | 0.95 |
| 5.85 | 1.17 | 1.07 | 1.06 | 1.39 | 1.04 | 1.00 |
| 5.95 | 1.27 | 1.06 | 1.13 | 1.47 | 1.06 | 1.05 |

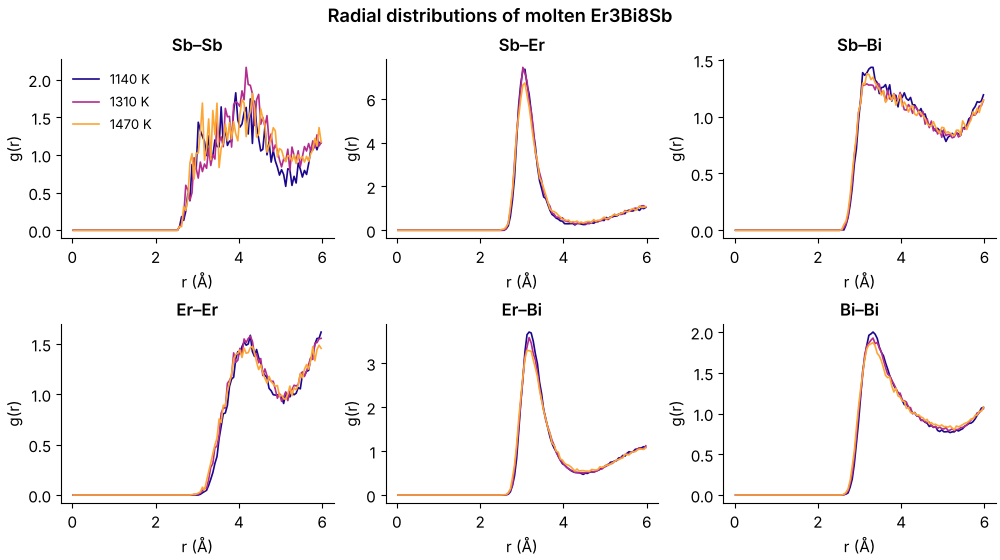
The radial distribution of each pair of elements in molten Er3Bi8Sb, at 1140, 1310 and 1470 K.

The number of neighbours is the integral of 4πr²ρ g(r) out to the minimum after the first peak, on the finer steps. A peak under 0.8 doesn't count, and a pair is left out unless g(r), smoothed, then falls to under 1 and under 0.6 of the peak within the range gathered.

| T (K) | Pair | Peak (Å) | Height | Minimum (Å) | Of the second round the first | Of the first round the second |
| --- | --- | --- | --- | --- | --- | --- |
| 1310 | Sb–Sb | 4.17 | 2.2 | 5.05 | 1.50 | 1.50 |
| 1140 | Sb–Er | 3.08 | 7.4 | 4.50 | 3.96 | 1.32 |
| 1310 | Sb–Er | 3.03 | 7.4 | 4.55 | 4.13 | 1.38 |
| 1470 | Sb–Er | 3.08 | 6.7 | 4.50 | 3.93 | 1.31 |
| 1140 | Sb–Bi | 3.28 | 1.4 | 5.10 | 9.95 | 1.24 |
| 1140 | Er–Bi | 3.18 | 3.7 | 4.50 | 8.07 | 3.03 |
| 1310 | Er–Bi | 3.18 | 3.6 | 4.45 | 7.74 | 2.90 |
| 1470 | Er–Bi | 3.12 | 3.3 | 4.55 | 7.91 | 2.96 |
| 1140 | Bi–Bi | 3.33 | 2.0 | 5.20 | 10.98 | 10.98 |
| 1310 | Bi–Bi | 3.33 | 1.9 | 5.25 | 11.17 | 11.17 |
| 1470 | Bi–Bi | 3.33 | 1.9 | 5.30 | 11.20 | 11.20 |

## Diffusion

The mean squared displacement of Sb, in Å²:

| Time (ps) | 1140 K | 1310 K | 1470 K |
| --- | --- | --- | --- |
| 0.1 | 0.18 | 0.21 | 0.23 |
| 0.2 | 0.43 | 0.48 | 0.57 |
| 0.3 | 0.60 | 0.68 | 0.83 |
| 0.4 | 0.77 | 0.88 | 1.09 |
| 0.7 | 1.20 | 1.41 | 1.79 |
| 1.2 | 1.84 | 2.19 | 2.86 |
| 1.9 | 2.67 | 3.16 | 4.29 |
| 3.1 | 4.03 | 4.75 | 6.71 |
| 5.0 | 6.02 | 7.18 | 10.39 |
| 7.5 | 8.36 | 10.25 | 15.28 |
| 10.0 | 10.88 | 13.21 | 20.32 |
| 12.5 | 13.17 | 16.16 | 24.69 |
| 15.0 | 15.73 | 19.51 | 28.47 |
| 17.5 | 18.07 | 23.24 | 33.01 |
| 20.0 | 20.14 | 26.15 | 37.61 |

The mean squared displacement of Er, in Å²:

| Time (ps) | 1140 K | 1310 K | 1470 K |
| --- | --- | --- | --- |
| 0.1 | 0.14 | 0.16 | 0.18 |
| 0.2 | 0.36 | 0.41 | 0.48 |
| 0.3 | 0.52 | 0.60 | 0.73 |
| 0.4 | 0.68 | 0.79 | 0.98 |
| 0.7 | 1.09 | 1.29 | 1.68 |
| 1.2 | 1.69 | 2.00 | 2.74 |
| 1.9 | 2.43 | 2.91 | 4.16 |
| 3.1 | 3.63 | 4.31 | 6.50 |
| 5.0 | 5.42 | 6.45 | 10.17 |
| 7.5 | 7.84 | 9.15 | 15.05 |
| 10.0 | 10.08 | 11.79 | 19.58 |
| 12.5 | 12.31 | 14.30 | 24.24 |
| 15.0 | 14.86 | 16.67 | 28.89 |
| 17.5 | 17.25 | 19.08 | 32.97 |
| 20.0 | 19.52 | 21.26 | 37.22 |

The mean squared displacement of Bi, in Å²:

| Time (ps) | 1140 K | 1310 K | 1470 K |
| --- | --- | --- | --- |
| 0.1 | 0.12 | 0.14 | 0.16 |
| 0.2 | 0.37 | 0.42 | 0.49 |
| 0.3 | 0.62 | 0.71 | 0.84 |
| 0.4 | 0.84 | 0.97 | 1.16 |
| 0.7 | 1.45 | 1.70 | 2.11 |
| 1.2 | 2.37 | 2.85 | 3.66 |
| 1.9 | 3.59 | 4.40 | 5.78 |
| 3.1 | 5.66 | 7.00 | 9.40 |
| 5.0 | 8.81 | 11.19 | 15.15 |
| 7.5 | 12.89 | 17.03 | 22.93 |
| 10.0 | 16.68 | 22.54 | 30.54 |
| 12.5 | 20.79 | 28.07 | 38.31 |
| 15.0 | 24.81 | 33.67 | 46.16 |
| 17.5 | 28.83 | 39.05 | 54.09 |
| 20.0 | 32.66 | 44.19 | 61.92 |

D is a sixth of the slope between a tenth and four tenths of the run, with an error from resampling the atoms. The table has it in 10⁻⁵ cm²/s, which is a tenth of an Å²/ps.

| Element | 1140 K | 1310 K | 1470 K |
| --- | --- | --- | --- |
| Sb | 1.58 ± 0.23 | 2.12 ± 0.25 | 2.97 ± 0.33 |
| Er | 1.56 ± 0.12 | 1.64 ± 0.13 | 3.00 ± 0.25 |
| Bi | 2.65 ± 0.11 | 3.66 ± 0.16 | 5.18 ± 0.20 |

## Viscosity

The viscosity is V/kT times the integral of a shear stress's correlation with itself. Five independent shear stresses were followed, each in two halves of the run, and the error is the standard error of those ten. The table has the integral in mPa s against its upper limit.

| Limit (ps) | 1140 K | 1310 K | 1470 K |
| --- | --- | --- | --- |
| 0.2 | 1.53 ± 0.08 | 1.50 ± 0.07 | 1.35 ± 0.07 |
| 0.4 | 1.80 ± 0.10 | 1.91 ± 0.14 | 1.58 ± 0.10 |
| 0.6 | 1.99 ± 0.07 | 2.09 ± 0.18 | 1.67 ± 0.13 |
| 0.8 | 2.15 ± 0.11 | 2.17 ± 0.18 | 1.69 ± 0.16 |
| 1.0 | 2.19 ± 0.14 | 2.13 ± 0.18 | 1.67 ± 0.17 |
| 1.2 | 2.28 ± 0.19 | 2.06 ± 0.17 | 1.68 ± 0.17 |
| 1.4 | 2.44 ± 0.24 | 2.05 ± 0.19 | 1.74 ± 0.17 |
| 1.6 | 2.60 ± 0.25 | 1.96 ± 0.21 | 1.70 ± 0.18 |
| 1.8 | 2.72 ± 0.23 | 1.96 ± 0.23 | 1.66 ± 0.21 |
| 2.0 | 2.81 ± 0.26 | 1.99 ± 0.26 | 1.74 ± 0.27 |
| 2.2 | 2.90 ± 0.30 | 2.07 ± 0.27 | 1.73 ± 0.34 |
| 2.4 | 3.02 ± 0.36 | 2.12 ± 0.30 | 1.76 ± 0.36 |
| 2.6 | 2.98 ± 0.41 | 2.04 ± 0.30 | 1.69 ± 0.36 |
| 2.8 | 2.87 ± 0.43 | 1.96 ± 0.31 | 1.60 ± 0.34 |
| 3.0 | 2.83 ± 0.45 | 1.91 ± 0.31 | 1.54 ± 0.34 |
| 3.2 | 2.79 ± 0.46 | 1.89 ± 0.33 | 1.54 ± 0.33 |
| 3.4 | 2.77 ± 0.46 | 1.87 ± 0.34 | 1.58 ± 0.30 |
| 3.6 | 2.88 ± 0.51 | 1.84 ± 0.33 | 1.70 ± 0.27 |
| 3.8 | 2.94 ± 0.55 | 1.80 ± 0.34 | 1.76 ± 0.28 |
| 4.0 | 2.86 ± 0.58 | 1.71 ± 0.34 | 1.73 ± 0.29 |

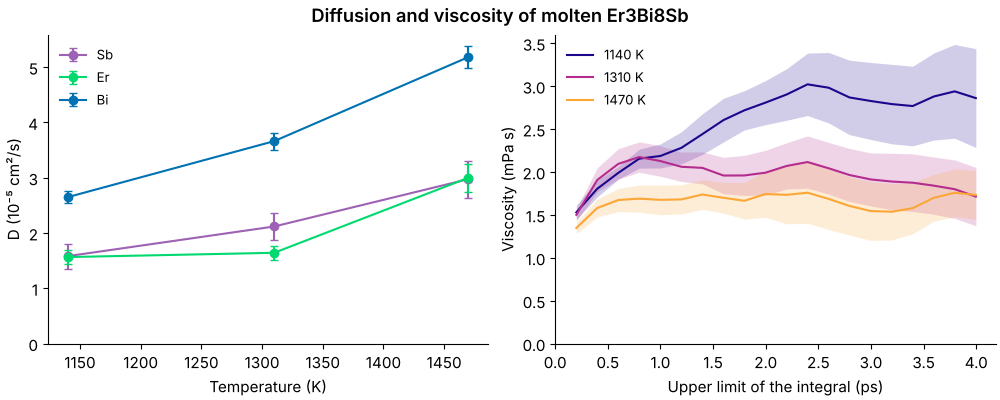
Each element's diffusion coefficient in molten Er3Bi8Sb against temperature (left), and the Green–Kubo integral of its shear stress with its standard error (right). Its noise grows with the limit, so a viscosity is read from the first stretch that rises by under 15%, if there is one, and leaves out any later drift.

Noise grows with the limit, so the value taken is the mean over the first stretch, from 0.6, 1, 1.4 or 2 ps to twice that, in which the integral rises by under 15%. Half that stretch's change is added to its error in quadrature. Failing such a stretch the last is used, and gives only a lower limit if the rise is larger than the error. At 1140 K it is 2.15 ± 0.19 mPa s, from 0.6 to 1.2 ps. At 1310 K it is 2.11 ± 0.18 mPa s, from 0.6 to 1.2 ps. At 1470 K it is 1.68 ± 0.16 mPa s, from 0.6 to 1.2 ps.

Further known sources of error: the dynamics' short sampling or drift.
